# The search for the structures of KTlV6Ag2Au2O18

The nominal charges in KTlV6Ag2Au2O18 are K +1, Tl +1, V +5, Ag +1, Au +1 and O -2. A search relaxed 42171 starts, in cells of up to 60 atoms, and found 4731 distinct states, numbered from the lowest. These energies come from a learned interatomic potential, not from DFT, and are for static structures at zero pressure. They are in meV per atom above the lowest state. A structure is given by its space group, its conventional cell in Å and degrees, and one atom of each site, with its Wyckoff position and fractional coordinates. Wave vectors and meshes refer to the primitive cell that was calculated, which isn't always the one printed. An atom's neighbours are those within 1.2 times the distance of its nearest, with each distance scaled by the two atoms' covalent radii, and any within the sum of those radii.

## The course of the search

Of the states, 28 lie within 5 meV/atom of the lowest, 185 within 10, 1382 within 25, 3151 within 50 and 4436 within 100. After the first search, 3 more lineages each began from starts of their own, and then all were merged. Before the merger the first search ended at +18.2 meV/atom, and the others at +4.2, +20.2 and +9.8. No start reached the lowest state directly: it came from changing or reordering another, so a lower state may well exist. Within 50 meV/atom of it, starts reached 3118 states, 2386 of them only once and 205 twice. By the Chao1 estimate about 13812 more in that range were missed.

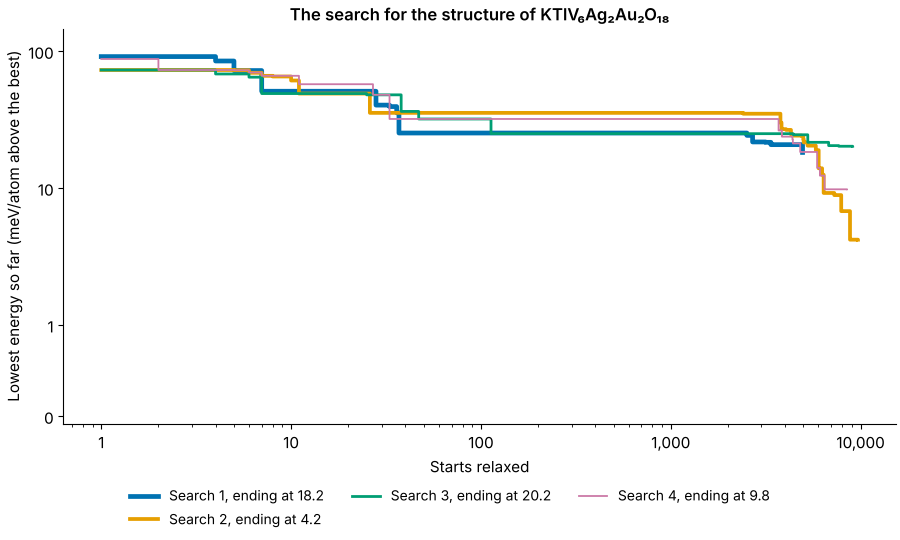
The lowest energy against the number of starts in 4 independent searches, which ended at 18.2, 4.2, 20.2 and 9.8 meV/atom above the lowest state. The first search's last step came from reordering its atoms. They were then merged, and 9,900 more starts, not shown, lowered it by 4.2 meV/atom. The energy axis is linear up to 1 meV/atom and logarithmic above.

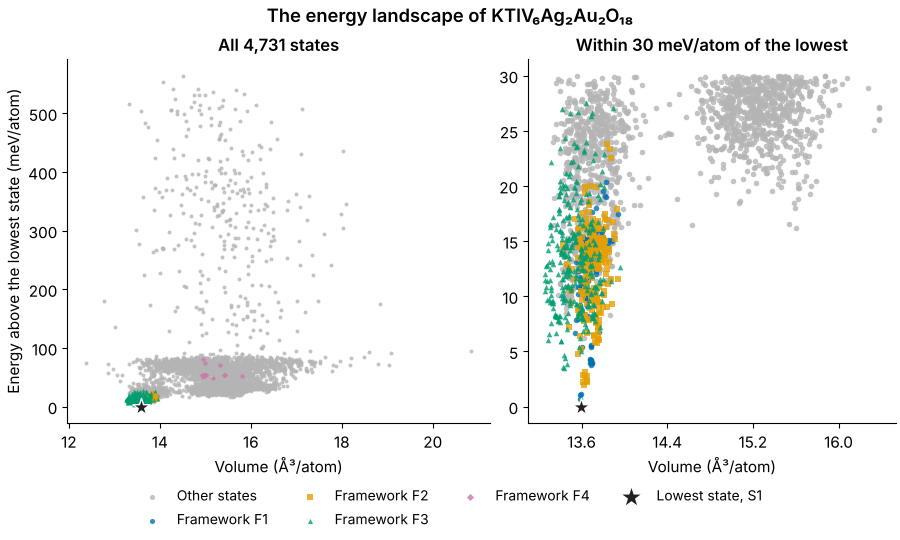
The energy and volume of the 4,731 states that the search relaxed fully, of which 2,155 lie within 30 meV/atom of the lowest. The lowest, S1, has space group P1 and 13.60 Å³/atom. Only the lower starts were followed to the end, so high states are under-counted. A framework's colour marks any state that loosely matches its geometry, in a cell of any size.

## The low-lying structures

S1, with 60 atoms in the cell that was calculated:
P1; a 8.598, b 9.879, c 10.727, α 110.7, β 104.6, γ 92.5
K 0.011 0.515 0.496
K 0.005 0.519 0.838
Tl 0.838 0.090 0.676
Tl 0.842 0.096 0.319
V 0.569 0.362 0.542
V 0.252 0.281 0.622
V 0.440 0.622 0.772
V 0.743 0.717 0.694
V 0.571 0.351 0.873
V 0.253 0.281 0.955
V 0.447 0.627 0.105
V 0.745 0.706 0.024
V 0.567 0.350 0.210
V 0.247 0.281 0.287
V 0.440 0.632 0.441
V 0.734 0.723 0.361
Ag 0.895 0.366 0.098
Ag 0.411 0.968 0.046
Ag 0.417 0.970 0.722
Ag 0.419 0.973 0.382
Au 0.109 0.917 0.808
Au 0.108 0.914 0.167
Au 0.104 0.632 0.228
Au 0.105 0.922 0.493
O 0.719 0.664 0.840
O 0.252 0.535 0.714
O 0.603 0.190 0.492
O 0.951 0.734 0.727
O 0.300 0.324 0.478
O 0.056 0.282 0.591
O 0.505 0.389 0.705
O 0.753 0.459 0.605
O 0.498 0.604 0.610
O 0.273 0.097 0.560
O 0.702 0.883 0.743
O 0.421 0.797 0.828
O 0.698 0.662 0.171
O 0.267 0.520 0.028
O 0.606 0.182 0.811
O 0.965 0.720 0.098
O 0.316 0.314 0.810
O 0.057 0.280 0.913
O 0.512 0.370 0.036
O 0.759 0.450 0.942
O 0.516 0.601 0.945
O 0.274 0.095 0.896
O 0.713 0.874 0.073
O 0.408 0.796 0.147
O 0.688 0.670 0.501
O 0.241 0.543 0.356
O 0.598 0.178 0.173
O 0.942 0.745 0.425
O 0.306 0.313 0.142
O 0.050 0.281 0.248
O 0.492 0.389 0.371
O 0.751 0.445 0.281
O 0.501 0.606 0.278
O 0.264 0.097 0.233
O 0.690 0.890 0.401
O 0.417 0.804 0.494
K has 8 or 9 O at 2.63–3.00 Å; Tl has 6 O at 2.63–3.12 Å; V has 4 or 5 O at 1.61–2.15 Å (uncounted ones from 2.19); Ag has 4 to 6 O at 2.22–2.63 Å; Au has 2 O at 1.98–2.06 Å.
Volume 13.60 Å³/atom. Energy 0.0 meV/atom.
By those neighbours, the K polyhedra share faces with one another and form isolated groups; the Tl polyhedra share faces with one another and form isolated groups; the V polyhedra share corners and edges with one another and form chains; the Ag polyhedra share edges with one another and form isolated groups and chains; the Au polyhedra share corners with one another and form isolated groups. All the bonds between cations and anions together form a three-dimensional network.

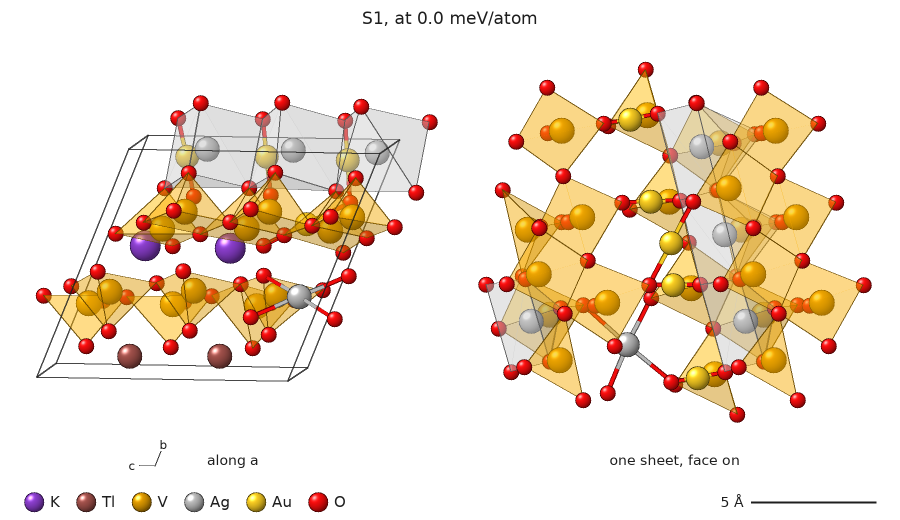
S1, at 0.0 meV/atom, seen along a (left) and as one sheet, face on (right), with its conventional cell outlined. Polyhedra are drawn round V and Ag where four to nine neighbours enclose it, and the bonds of K and Tl are left out.

S2, with 60 atoms in the cell that was calculated:
P1; a 8.424, b 9.942, c 10.735, α 111.6, β 99.7, γ 94.1
K 0.999 0.515 0.492
K 0.006 0.515 0.838
Tl 0.842 0.094 0.685
Tl 0.831 0.087 0.312
V 0.571 0.352 0.538
V 0.243 0.281 0.633
V 0.431 0.622 0.773
V 0.736 0.714 0.685
V 0.560 0.355 0.868
V 0.248 0.278 0.968
V 0.438 0.632 0.113
V 0.729 0.721 0.015
V 0.565 0.352 0.202
V 0.250 0.277 0.300
V 0.441 0.619 0.444
V 0.738 0.706 0.346
Ag 0.894 0.365 0.095
Ag 0.410 0.969 0.046
Ag 0.412 0.968 0.718
Ag 0.413 0.971 0.395
Au 0.100 0.915 0.813
Au 0.104 0.920 0.141
Au 0.099 0.635 0.217
Au 0.104 0.913 0.473
O 0.684 0.665 0.826
O 0.246 0.523 0.708
O 0.605 0.180 0.486
O 0.946 0.730 0.725
O 0.305 0.308 0.485
O 0.046 0.278 0.601
O 0.497 0.381 0.703
O 0.755 0.448 0.600
O 0.505 0.597 0.609
O 0.262 0.095 0.581
O 0.693 0.879 0.729
O 0.398 0.793 0.823
O 0.690 0.666 0.157
O 0.239 0.546 0.078
O 0.596 0.184 0.814
O 0.937 0.745 0.040
O 0.296 0.322 0.823
O 0.049 0.281 0.943
O 0.492 0.383 0.036
O 0.744 0.454 0.929
O 0.484 0.604 0.945
O 0.265 0.095 0.904
O 0.683 0.885 0.068
O 0.419 0.805 0.174
O 0.710 0.661 0.492
O 0.257 0.521 0.387
O 0.602 0.184 0.149
O 0.959 0.722 0.359
O 0.308 0.312 0.154
O 0.053 0.274 0.270
O 0.508 0.379 0.370
O 0.753 0.453 0.258
O 0.507 0.602 0.279
O 0.276 0.092 0.241
O 0.708 0.875 0.404
O 0.410 0.791 0.498
K has 8 or 9 O at 2.62–3.01 Å; Tl has 6 O at 2.63–3.13 Å; V has 4 or 5 O at 1.62–2.19 Å (uncounted ones from 2.20); Ag has 4 or 6 O at 2.23–2.72 Å; Au has 2 O at 1.98–2.06 Å.
Volume 13.58 Å³/atom. Energy +0.7 meV/atom.
By those neighbours, the K polyhedra share faces with one another and form isolated groups; the Tl polyhedra share faces with one another and form isolated groups; the V polyhedra share corners and edges with one another and form chains; the Ag polyhedra share edges with one another and form isolated groups and chains; the Au polyhedra share corners with one another and form isolated groups. All the bonds between cations and anions together form a three-dimensional network.

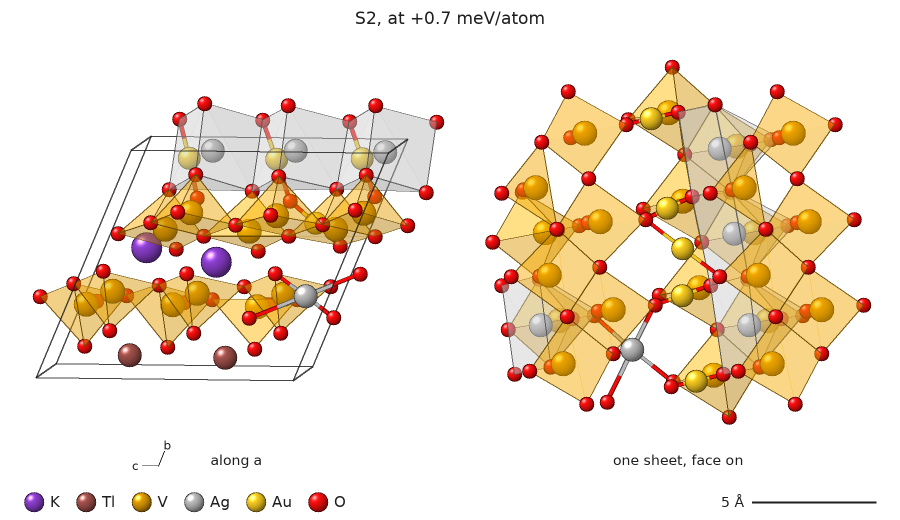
S2, at +0.7 meV/atom, seen along a (left) and as one sheet, face on (right), with its conventional cell outlined. Polyhedra are drawn round V and Ag where four to nine neighbours enclose it, and the bonds of K and Tl are left out.

S3, with 60 atoms in the cell that was calculated:
P1; a 8.612, b 9.850, c 10.717, α 110.5, β 104.6, γ 92.5
K 0.012 0.510 0.170
K 0.004 0.511 0.509
Tl 0.841 0.078 0.345
Tl 0.839 0.091 0.983
V 0.572 0.340 0.543
V 0.259 0.269 0.624
V 0.444 0.617 0.775
V 0.742 0.704 0.697
V 0.564 0.342 0.881
V 0.246 0.280 0.960
V 0.442 0.621 0.110
V 0.738 0.711 0.030
V 0.574 0.350 0.213
V 0.247 0.273 0.293
V 0.443 0.611 0.442
V 0.740 0.711 0.366
Ag 0.411 0.959 0.719
Ag 0.112 0.627 0.894
Ag 0.414 0.964 0.051
Ag 0.410 0.957 0.387
Au 0.903 0.358 0.764
Au 0.104 0.912 0.830
Au 0.106 0.910 0.154
Au 0.109 0.907 0.484
O 0.698 0.655 0.840
O 0.260 0.516 0.706
O 0.602 0.170 0.486
O 0.956 0.723 0.750
O 0.322 0.304 0.482
O 0.064 0.267 0.570
O 0.510 0.364 0.707
O 0.768 0.436 0.625
O 0.513 0.588 0.614
O 0.279 0.083 0.569
O 0.702 0.870 0.743
O 0.409 0.788 0.821
O 0.695 0.663 0.173
O 0.250 0.528 0.040
O 0.598 0.170 0.843
O 0.948 0.728 0.078
O 0.307 0.308 0.814
O 0.045 0.283 0.900
O 0.490 0.375 0.042
O 0.746 0.440 0.959
O 0.502 0.596 0.947
O 0.260 0.096 0.907
O 0.698 0.878 0.071
O 0.416 0.794 0.162
O 0.706 0.653 0.507
O 0.257 0.516 0.380
O 0.602 0.176 0.160
O 0.949 0.726 0.404
O 0.286 0.313 0.146
O 0.053 0.269 0.267
O 0.514 0.376 0.377
O 0.759 0.441 0.272
O 0.505 0.592 0.280
O 0.272 0.088 0.232
O 0.698 0.876 0.414
O 0.414 0.783 0.494
K has 9 O at 2.63–3.12 Å (uncounted ones from 3.18); Tl has 5 or 6 O at 2.56–3.03 Å (uncounted ones from 3.07); V has 4 or 5 O at 1.61–2.17 Å (uncounted ones from 2.22); Ag has 4 or 6 O at 2.25–2.68 Å; Au has 2 O at 1.98–2.04 Å.
Volume 13.59 Å³/atom. Energy +1.0 meV/atom.
By those neighbours, the K polyhedra share faces with one another and form isolated groups; the Tl polyhedra share edges with one another and form isolated groups; the V polyhedra share corners and edges with one another and form chains; the Ag polyhedra share edges with one another and form isolated groups and chains; no two Au share an anion. All the bonds between cations and anions together form a three-dimensional network.

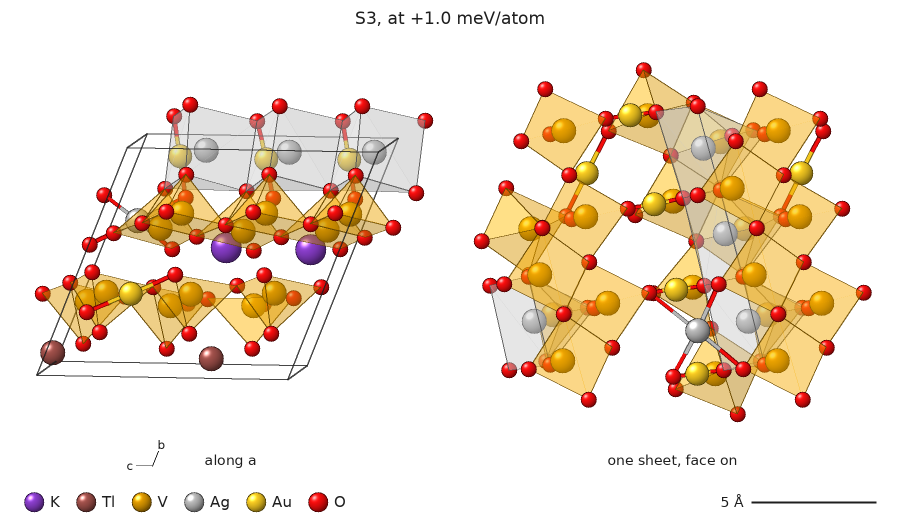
S3, at +1.0 meV/atom, seen along a (left) and as one sheet, face on (right), with its conventional cell outlined. Polyhedra are drawn round V and Ag where four to nine neighbours enclose it, and the bonds of K and Tl are left out.

S4, with 60 atoms in the cell that was calculated:
P1; a 8.442, b 9.953, c 10.735, α 112.0, β 99.7, γ 94.1
K 0.001 0.505 0.159
K 0.009 0.509 0.506
Tl 0.838 0.092 0.360
Tl 0.838 0.076 0.987
V 0.562 0.347 0.535
V 0.249 0.277 0.639
V 0.442 0.618 0.782
V 0.735 0.710 0.685
V 0.566 0.337 0.868
V 0.257 0.265 0.970
V 0.444 0.611 0.112
V 0.740 0.704 0.017
V 0.575 0.345 0.208
V 0.246 0.274 0.301
V 0.436 0.614 0.443
V 0.739 0.706 0.353
Ag 0.403 0.953 0.713
Ag 0.108 0.626 0.892
Ag 0.418 0.964 0.064
Ag 0.413 0.958 0.388
Au 0.903 0.354 0.770
Au 0.109 0.906 0.819
Au 0.105 0.908 0.149
Au 0.102 0.910 0.478
O 0.694 0.657 0.828
O 0.251 0.523 0.729
O 0.593 0.174 0.473
O 0.945 0.727 0.724
O 0.289 0.314 0.490
O 0.048 0.278 0.634
O 0.494 0.368 0.701
O 0.745 0.442 0.588
O 0.496 0.594 0.614
O 0.262 0.093 0.570
O 0.693 0.875 0.740
O 0.415 0.790 0.841
O 0.703 0.650 0.159
O 0.259 0.511 0.048
O 0.595 0.167 0.812
O 0.953 0.721 0.049
O 0.314 0.302 0.824
O 0.062 0.259 0.951
O 0.518 0.369 0.038
O 0.762 0.432 0.911
O 0.510 0.588 0.946
O 0.283 0.079 0.909
O 0.702 0.871 0.075
O 0.410 0.782 0.164
O 0.694 0.660 0.497
O 0.250 0.519 0.379
O 0.612 0.174 0.160
O 0.949 0.725 0.389
O 0.316 0.303 0.155
O 0.051 0.272 0.263
O 0.497 0.376 0.372
O 0.758 0.444 0.272
O 0.505 0.590 0.279
O 0.267 0.089 0.246
O 0.695 0.871 0.397
O 0.406 0.787 0.497
K has 9 or 10 O at 2.64–3.15 Å; Tl has 6 O at 2.60–3.03 Å; V has 4 or 5 O at 1.62–2.16 Å (uncounted ones from 2.24); Ag has 4 or 6 O at 2.26–2.63 Å; Au has 2 O at 1.98–2.03 Å.
Volume 13.59 Å³/atom. Energy +1.1 meV/atom.
By those neighbours, the K polyhedra share faces with one another and form isolated groups; the Tl polyhedra share faces with one another and form isolated groups; the V polyhedra share corners and edges with one another and form chains; the Ag polyhedra share edges with one another and form isolated groups and chains; no two Au share an anion. All the bonds between cations and anions together form a three-dimensional network.

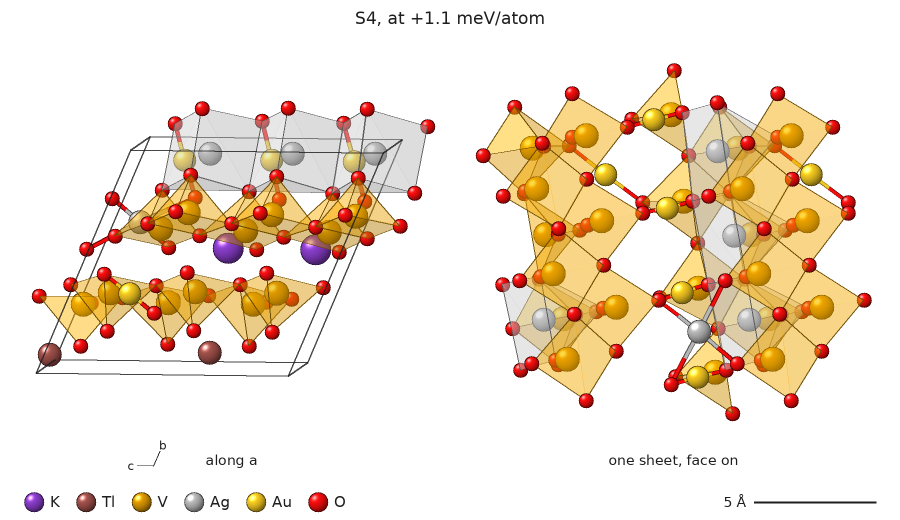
S4, at +1.1 meV/atom, seen along a (left) and as one sheet, face on (right), with its conventional cell outlined. Polyhedra are drawn round V and Ag where four to nine neighbours enclose it, and the bonds of K and Tl are left out.

S5, with 60 atoms in the cell that was calculated:
P1; a 8.448, b 9.986, c 10.744, α 112.4, β 99.7, γ 94.0
K 0.018 0.513 0.842
K 0.002 0.495 0.488
Tl 0.865 0.056 0.013
Tl 0.841 0.095 0.653
V 0.584 0.347 0.543
V 0.256 0.278 0.635
V 0.443 0.621 0.780
V 0.747 0.710 0.689
V 0.568 0.354 0.870
V 0.258 0.284 0.974
V 0.450 0.622 0.119
V 0.743 0.711 0.023
V 0.575 0.342 0.202
V 0.264 0.267 0.303
V 0.452 0.615 0.448
V 0.748 0.708 0.354
Ag 0.426 0.966 0.725
Ag 0.417 0.956 0.052
Ag 0.126 0.644 0.238
Ag 0.423 0.968 0.399
Au 0.109 0.915 0.813
Au 0.913 0.375 0.106
Au 0.119 0.908 0.149
Au 0.113 0.912 0.491
O 0.702 0.666 0.834
O 0.258 0.527 0.715
O 0.617 0.177 0.503
O 0.958 0.727 0.725
O 0.322 0.305 0.488
O 0.061 0.279 0.604
O 0.504 0.382 0.708
O 0.766 0.446 0.610
O 0.514 0.593 0.615
O 0.276 0.093 0.583
O 0.707 0.877 0.736
O 0.416 0.794 0.833
O 0.702 0.661 0.165
O 0.258 0.531 0.069
O 0.606 0.183 0.814
O 0.953 0.731 0.058
O 0.302 0.322 0.826
O 0.058 0.293 0.968
O 0.500 0.378 0.038
O 0.750 0.455 0.927
O 0.501 0.601 0.950
O 0.266 0.099 0.902
O 0.699 0.877 0.076
O 0.424 0.795 0.181
O 0.709 0.652 0.496
O 0.269 0.511 0.384
O 0.604 0.173 0.131
O 0.962 0.725 0.391
O 0.323 0.305 0.158
O 0.069 0.254 0.277
O 0.531 0.366 0.371
O 0.770 0.440 0.244
O 0.518 0.591 0.283
O 0.294 0.081 0.240
O 0.708 0.873 0.413
O 0.415 0.785 0.501
K has 9 or 10 O at 2.65–3.17 Å; Tl has 5 O at 2.55–3.01 Å; V has 4 or 5 O at 1.61–2.16 Å (uncounted ones from 2.19); Ag has 4 to 6 O at 2.26–2.66 Å (uncounted ones from 2.75); Au has 2 O at 1.98–2.04 Å.
Volume 13.62 Å³/atom. Energy +1.9 meV/atom.
By those neighbours, the K polyhedra share faces with one another and form isolated groups; the Tl polyhedra share corners with one another and form isolated groups; the V polyhedra share corners and edges with one another and form chains; the Ag polyhedra share corners and edges with one another and form isolated groups and chains; no two Au share an anion. All the bonds between cations and anions together form a three-dimensional network.

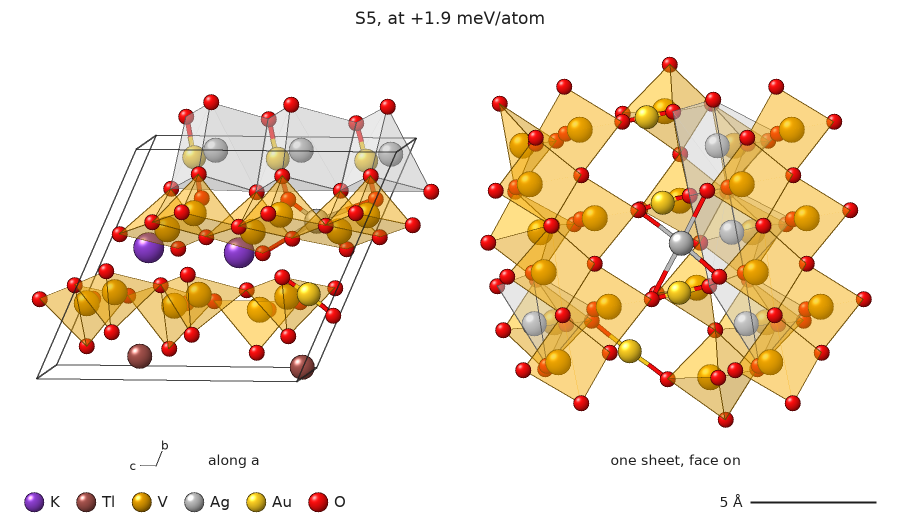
S5, at +1.9 meV/atom, seen along a (left) and as one sheet, face on (right), with its conventional cell outlined. Polyhedra are drawn round V and Ag where four to nine neighbours enclose it, and the bonds of K and Tl are left out.

S6, with 60 atoms in the cell that was calculated:
P1; a 8.603, b 9.842, c 10.735, α 110.2, β 104.5, γ 92.6
K 0.011 0.513 0.176
K 0.993 0.492 0.506
Tl 0.827 0.092 0.025
Tl 0.864 0.057 0.643
V 0.569 0.348 0.216
V 0.256 0.265 0.629
V 0.442 0.613 0.447
V 0.738 0.705 0.366
V 0.570 0.340 0.550
V 0.247 0.283 0.967
V 0.439 0.615 0.777
V 0.739 0.703 0.700
V 0.563 0.345 0.886
V 0.249 0.273 0.299
V 0.441 0.620 0.115
V 0.736 0.711 0.034
Ag 0.408 0.958 0.388
Ag 0.119 0.641 0.902
Ag 0.420 0.961 0.729
Ag 0.410 0.961 0.054
Au 0.904 0.375 0.781
Au 0.100 0.913 0.829
Au 0.105 0.910 0.154
Au 0.110 0.903 0.497
O 0.701 0.649 0.509
O 0.254 0.515 0.710
O 0.595 0.175 0.153
O 0.953 0.722 0.748
O 0.319 0.301 0.487
O 0.061 0.256 0.577
O 0.515 0.368 0.382
O 0.754 0.440 0.273
O 0.502 0.589 0.283
O 0.281 0.079 0.579
O 0.693 0.870 0.415
O 0.410 0.784 0.495
O 0.695 0.658 0.843
O 0.248 0.531 0.045
O 0.602 0.171 0.509
O 0.947 0.729 0.078
O 0.306 0.306 0.819
O 0.047 0.293 0.915
O 0.507 0.371 0.715
O 0.765 0.439 0.635
O 0.509 0.588 0.618
O 0.255 0.098 0.913
O 0.701 0.871 0.742
O 0.404 0.786 0.822
O 0.695 0.660 0.177
O 0.258 0.513 0.384
O 0.602 0.175 0.846
O 0.948 0.723 0.413
O 0.296 0.315 0.154
O 0.055 0.271 0.267
O 0.488 0.378 0.046
O 0.744 0.447 0.963
O 0.499 0.598 0.951
O 0.272 0.088 0.236
O 0.693 0.876 0.075
O 0.416 0.793 0.168
K has 9 or 10 O at 2.65–3.20 Å; Tl has 5 O at 2.53–3.01 Å; V has 4 or 5 O at 1.62–2.18 Å (uncounted ones from 2.21); Ag has 4 or 6 O at 2.27–2.74 Å; Au has 2 O at 1.98–2.05 Å.
Volume 13.62 Å³/atom. Energy +2.2 meV/atom.
By those neighbours, the K polyhedra share faces with one another and form isolated groups; the Tl polyhedra share corners with one another and form isolated groups; the V polyhedra share corners and edges with one another and form chains; the Ag polyhedra share edges with one another and form isolated groups and chains; no two Au share an anion. All the bonds between cations and anions together form a three-dimensional network.

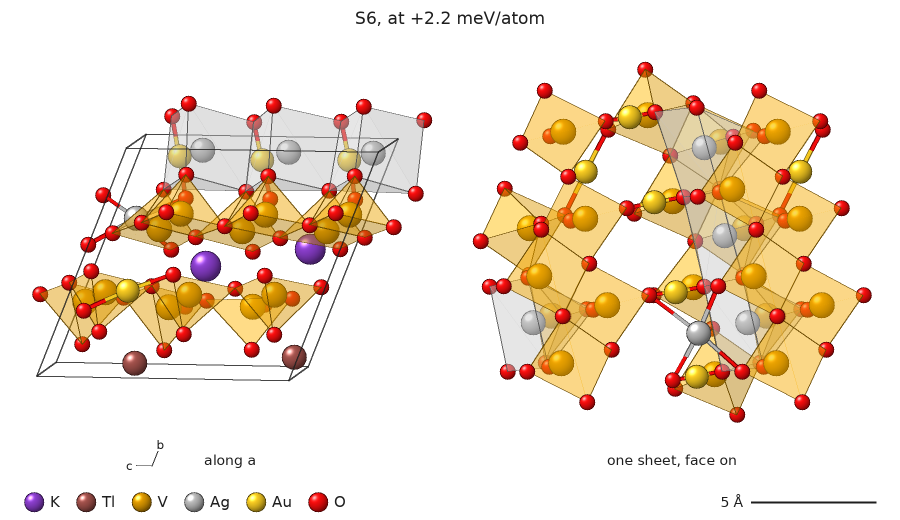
S6, at +2.2 meV/atom, seen along a (left) and as one sheet, face on (right), with its conventional cell outlined. Polyhedra are drawn round V and Ag where four to nine neighbours enclose it, and the bonds of K and Tl are left out.

S7, with 60 atoms in the cell that was calculated:
P1; a 8.458, b 9.936, c 10.739, α 111.5, β 99.6, γ 94.2
K 0.989 0.501 0.487
K 0.005 0.516 0.839
Tl 0.841 0.070 0.009
Tl 0.827 0.098 0.645
V 0.567 0.350 0.540
V 0.241 0.283 0.636
V 0.428 0.626 0.775
V 0.733 0.715 0.685
V 0.554 0.359 0.871
V 0.247 0.279 0.970
V 0.435 0.635 0.116
V 0.727 0.718 0.015
V 0.561 0.353 0.202
V 0.247 0.276 0.302
V 0.439 0.620 0.445
V 0.735 0.708 0.347
Ag 0.892 0.393 0.096
Ag 0.407 0.968 0.049
Ag 0.413 0.971 0.719
Ag 0.402 0.970 0.393
Au 0.096 0.914 0.814
Au 0.102 0.919 0.138
Au 0.102 0.650 0.229
Au 0.101 0.916 0.483
O 0.681 0.666 0.826
O 0.244 0.528 0.710
O 0.595 0.178 0.498
O 0.942 0.728 0.724
O 0.300 0.307 0.486
O 0.047 0.284 0.610
O 0.491 0.384 0.706
O 0.750 0.444 0.603
O 0.503 0.598 0.610
O 0.259 0.098 0.588
O 0.694 0.882 0.733
O 0.399 0.798 0.824
O 0.690 0.667 0.159
O 0.236 0.558 0.086
O 0.594 0.190 0.823
O 0.934 0.745 0.038
O 0.296 0.326 0.827
O 0.051 0.289 0.949
O 0.486 0.391 0.039
O 0.737 0.462 0.930
O 0.480 0.608 0.947
O 0.259 0.095 0.905
O 0.679 0.883 0.064
O 0.423 0.809 0.178
O 0.704 0.660 0.493
O 0.257 0.519 0.389
O 0.595 0.184 0.134
O 0.957 0.726 0.368
O 0.307 0.313 0.155
O 0.052 0.271 0.267
O 0.508 0.373 0.370
O 0.749 0.453 0.256
O 0.505 0.604 0.281
O 0.273 0.091 0.240
O 0.703 0.875 0.405
O 0.406 0.792 0.500
K has 8 or 9 O at 2.66–2.98 Å; Tl has 5 O at 2.52–3.02 Å; V has 4 or 5 O at 1.61–2.19 Å (uncounted ones from 2.20); Ag has 3 or 6 O at 2.20–2.77 Å (uncounted ones from 2.78); Au has 2 O at 1.98–2.06 Å.
Volume 13.65 Å³/atom. Energy +2.3 meV/atom.
By those neighbours, the K polyhedra share faces with one another and form isolated groups; the Tl polyhedra share corners with one another and form isolated groups; the V polyhedra share corners and edges with one another and form chains; the Ag polyhedra share edges with one another and form isolated groups and chains; the Au polyhedra share corners with one another and form isolated groups. All the bonds between cations and anions together form a three-dimensional network.

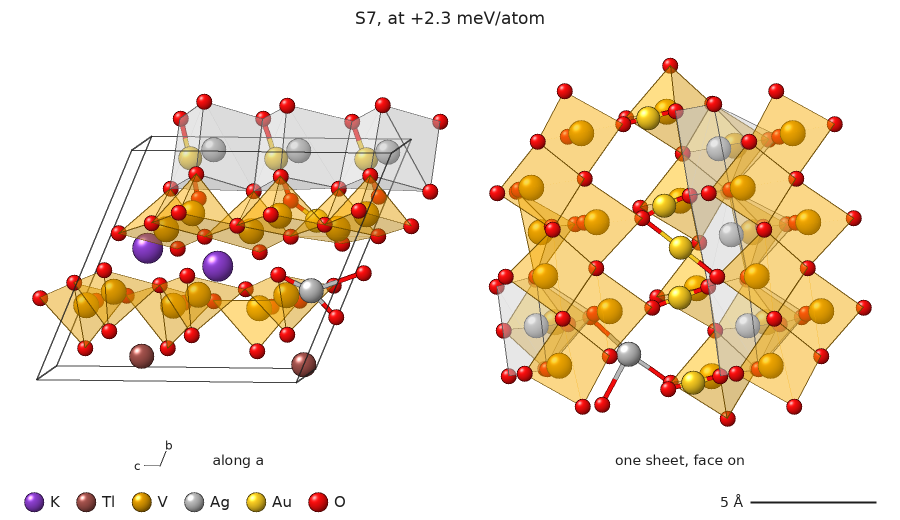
S7, at +2.3 meV/atom, seen along a (left) and as one sheet, face on (right), with its conventional cell outlined. Polyhedra are drawn round V and Ag where four to nine neighbours enclose it, and the bonds of K and Tl are left out.

S8, with 60 atoms in the cell that was calculated:
P1; a 8.449, b 9.940, c 10.738, α 111.3, β 99.8, γ 94.2
K 0.000 0.515 0.493
K 0.998 0.498 0.832
Tl 0.833 0.067 0.966
Tl 0.839 0.090 0.350
V 0.570 0.350 0.538
V 0.244 0.279 0.633
V 0.431 0.623 0.774
V 0.735 0.709 0.682
V 0.558 0.353 0.870
V 0.251 0.275 0.969
V 0.437 0.636 0.115
V 0.729 0.717 0.013
V 0.563 0.354 0.203
V 0.248 0.275 0.301
V 0.439 0.617 0.443
V 0.737 0.707 0.347
Ag 0.900 0.389 0.103
Ag 0.412 0.968 0.049
Ag 0.415 0.969 0.715
Ag 0.413 0.968 0.396
Au 0.098 0.910 0.821
Au 0.102 0.917 0.136
Au 0.103 0.649 0.224
Au 0.105 0.916 0.475
O 0.681 0.660 0.824
O 0.248 0.520 0.710
O 0.601 0.178 0.476
O 0.944 0.726 0.729
O 0.306 0.307 0.485
O 0.049 0.276 0.598
O 0.499 0.373 0.702
O 0.754 0.445 0.597
O 0.503 0.594 0.609
O 0.265 0.094 0.582
O 0.693 0.875 0.730
O 0.396 0.793 0.820
O 0.693 0.669 0.158
O 0.238 0.559 0.083
O 0.596 0.184 0.833
O 0.936 0.741 0.033
O 0.297 0.319 0.824
O 0.056 0.287 0.953
O 0.487 0.388 0.039
O 0.741 0.456 0.933
O 0.483 0.606 0.946
O 0.263 0.091 0.907
O 0.686 0.884 0.062
O 0.426 0.811 0.175
O 0.710 0.659 0.492
O 0.255 0.519 0.386
O 0.600 0.185 0.145
O 0.958 0.726 0.363
O 0.309 0.311 0.155
O 0.052 0.273 0.271
O 0.506 0.381 0.371
O 0.750 0.455 0.259
O 0.506 0.605 0.280
O 0.271 0.090 0.240
O 0.703 0.874 0.404
O 0.409 0.788 0.499
K has 9 O at 2.62–3.19 Å (uncounted ones from 3.23); Tl has 5 O at 2.57–3.01 Å; V has 4 or 5 O at 1.61–2.17 Å (uncounted ones from 2.23); Ag has 3 or 6 O at 2.20–2.69 Å (uncounted ones from 2.67); Au has 2 O at 1.98–2.06 Å.
Volume 13.65 Å³/atom. Energy +2.3 meV/atom.
By those neighbours, the K polyhedra share faces with one another and form isolated groups; the Tl polyhedra share corners with one another and form isolated groups; the V polyhedra share corners and edges with one another and form chains; the Ag polyhedra share edges with one another and form isolated groups and chains; the Au polyhedra share corners with one another and form isolated groups. All the bonds between cations and anions together form a three-dimensional network.

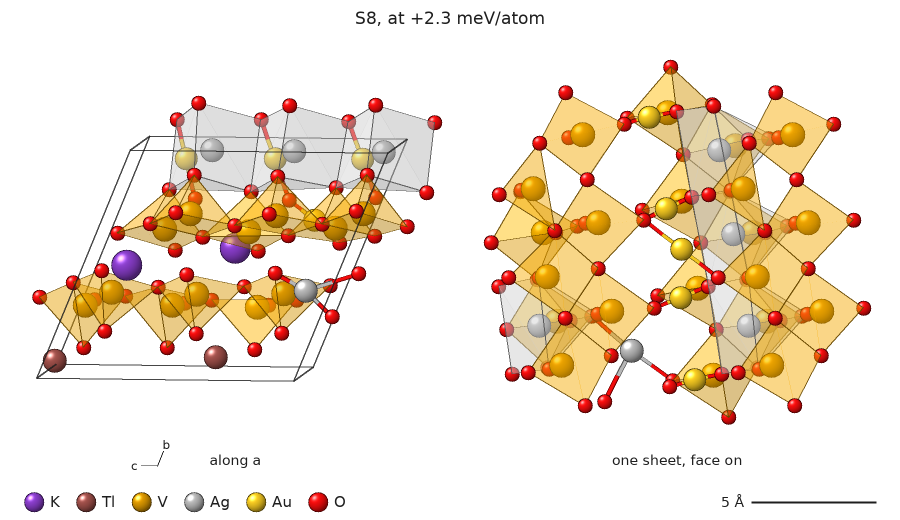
S8, at +2.3 meV/atom, seen along a (left) and as one sheet, face on (right), with its conventional cell outlined. Polyhedra are drawn round V and Ag where four to nine neighbours enclose it, and the bonds of K and Tl are left out.

S9, with 60 atoms in the cell that was calculated:
P1; a 8.448, b 9.941, c 10.750, α 111.7, β 99.8, γ 94.0
K 0.999 0.515 0.492
K 0.997 0.501 0.831
Tl 0.828 0.064 0.965
Tl 0.843 0.085 0.353
V 0.571 0.351 0.539
V 0.244 0.281 0.633
V 0.432 0.625 0.775
V 0.734 0.710 0.680
V 0.557 0.352 0.868
V 0.246 0.287 0.973
V 0.437 0.628 0.113
V 0.730 0.715 0.015
V 0.561 0.350 0.202
V 0.251 0.272 0.302
V 0.438 0.617 0.443
V 0.735 0.710 0.348
Ag 0.404 0.963 0.047
Ag 0.410 0.969 0.717
Ag 0.115 0.651 0.230
Ag 0.414 0.970 0.396
Au 0.903 0.383 0.111
Au 0.095 0.918 0.818
Au 0.104 0.912 0.143
Au 0.101 0.916 0.480
O 0.686 0.665 0.826
O 0.248 0.525 0.712
O 0.605 0.180 0.480
O 0.944 0.731 0.725
O 0.311 0.309 0.485
O 0.050 0.279 0.592
O 0.495 0.374 0.702
O 0.753 0.450 0.601
O 0.499 0.595 0.609
O 0.265 0.095 0.579
O 0.688 0.875 0.726
O 0.399 0.796 0.825
O 0.690 0.666 0.159
O 0.245 0.537 0.062
O 0.595 0.183 0.826
O 0.941 0.733 0.048
O 0.287 0.321 0.822
O 0.048 0.299 0.974
O 0.487 0.382 0.036
O 0.738 0.454 0.925
O 0.489 0.604 0.945
O 0.254 0.102 0.906
O 0.689 0.882 0.068
O 0.413 0.801 0.173
O 0.699 0.656 0.490
O 0.253 0.518 0.379
O 0.594 0.181 0.142
O 0.949 0.730 0.381
O 0.310 0.311 0.157
O 0.055 0.265 0.282
O 0.513 0.379 0.370
O 0.756 0.449 0.246
O 0.503 0.597 0.278
O 0.276 0.086 0.239
O 0.693 0.875 0.403
O 0.404 0.788 0.496
K has 9 O at 2.64–3.13 Å (uncounted ones from 3.19); Tl has 5 O at 2.57–2.98 Å; V has 4 or 5 O at 1.61–2.15 Å (uncounted ones from 2.22); Ag has 4 or 6 O at 2.26–2.65 Å; Au has 2 O at 1.98–2.05 Å.
Volume 13.63 Å³/atom. Energy +2.7 meV/atom.
By those neighbours, the K polyhedra share faces with one another and form isolated groups; the Tl polyhedra share corners with one another and form isolated groups; the V polyhedra share corners and edges with one another and form chains; the Ag polyhedra share edges with one another and form isolated groups and chains; no two Au share an anion. All the bonds between cations and anions together form a three-dimensional network.

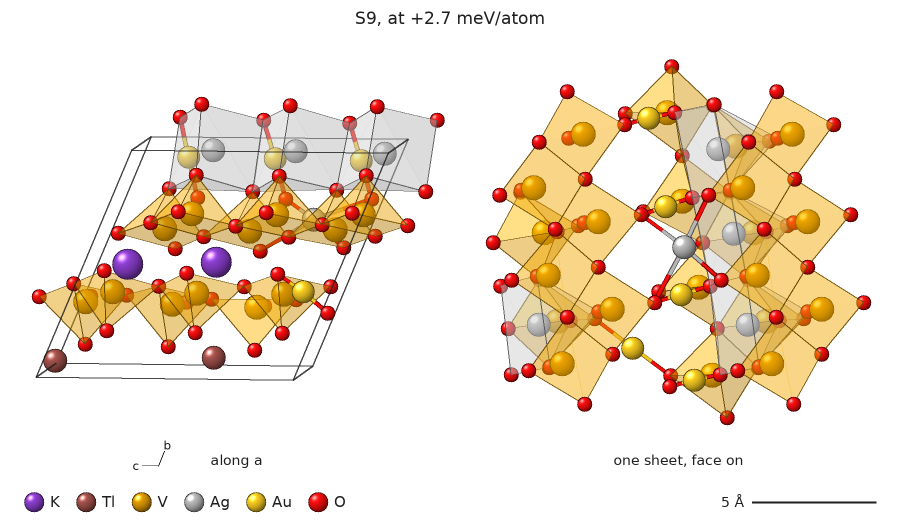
S9, at +2.7 meV/atom, seen along a (left) and as one sheet, face on (right), with its conventional cell outlined. Polyhedra are drawn round V and Ag where four to nine neighbours enclose it, and the bonds of K and Tl are left out.

S10, with 60 atoms in the cell that was calculated:
P1; a 8.623, b 9.867, c 10.738, α 110.5, β 104.8, γ 92.3
K 0.012 0.519 0.499
K 0.994 0.501 0.830
Tl 0.862 0.069 0.965
Tl 0.833 0.099 0.352
V 0.566 0.361 0.541
V 0.253 0.281 0.622
V 0.439 0.624 0.772
V 0.740 0.712 0.690
V 0.570 0.349 0.874
V 0.252 0.279 0.955
V 0.442 0.625 0.103
V 0.742 0.706 0.024
V 0.564 0.355 0.211
V 0.249 0.282 0.288
V 0.438 0.634 0.441
V 0.732 0.723 0.361
Ag 0.889 0.389 0.118
Ag 0.421 0.971 0.051
Ag 0.411 0.970 0.718
Ag 0.417 0.973 0.382
Au 0.108 0.915 0.819
Au 0.106 0.915 0.160
Au 0.106 0.641 0.227
Au 0.103 0.922 0.490
O 0.711 0.660 0.838
O 0.254 0.532 0.714
O 0.600 0.191 0.481
O 0.949 0.734 0.734
O 0.303 0.324 0.478
O 0.059 0.284 0.587
O 0.506 0.381 0.705
O 0.749 0.461 0.603
O 0.494 0.602 0.608
O 0.272 0.096 0.558
O 0.694 0.877 0.743
O 0.415 0.797 0.826
O 0.698 0.664 0.170
O 0.261 0.520 0.026
O 0.606 0.180 0.830
O 0.963 0.722 0.092
O 0.314 0.309 0.810
O 0.057 0.274 0.915
O 0.510 0.378 0.040
O 0.757 0.450 0.945
O 0.513 0.601 0.944
O 0.275 0.092 0.901
O 0.712 0.875 0.069
O 0.405 0.795 0.144
O 0.687 0.671 0.502
O 0.239 0.550 0.356
O 0.601 0.184 0.173
O 0.940 0.746 0.424
O 0.306 0.315 0.143
O 0.053 0.288 0.251
O 0.489 0.392 0.371
O 0.748 0.454 0.286
O 0.498 0.608 0.277
O 0.263 0.097 0.232
O 0.686 0.888 0.397
O 0.417 0.806 0.495
K has 8 or 9 O at 2.64–2.97 Å; Tl has 4 or 5 O at 2.50–2.95 Å (uncounted ones from 3.04); V has 4 or 5 O at 1.62–2.18 Å (uncounted ones from 2.22); Ag has 3 or 6 O at 2.20–2.70 Å; Au has 2 O at 1.98–2.06 Å.
Volume 13.65 Å³/atom. Energy +2.7 meV/atom.
By those neighbours, the K polyhedra share faces with one another and form isolated groups; the Tl polyhedra share corners with one another and form isolated groups; the V polyhedra share corners and edges with one another and form chains; the Ag polyhedra share edges with one another and form isolated groups and chains; the Au polyhedra share corners with one another and form isolated groups. All the bonds between cations and anions together form a three-dimensional network.

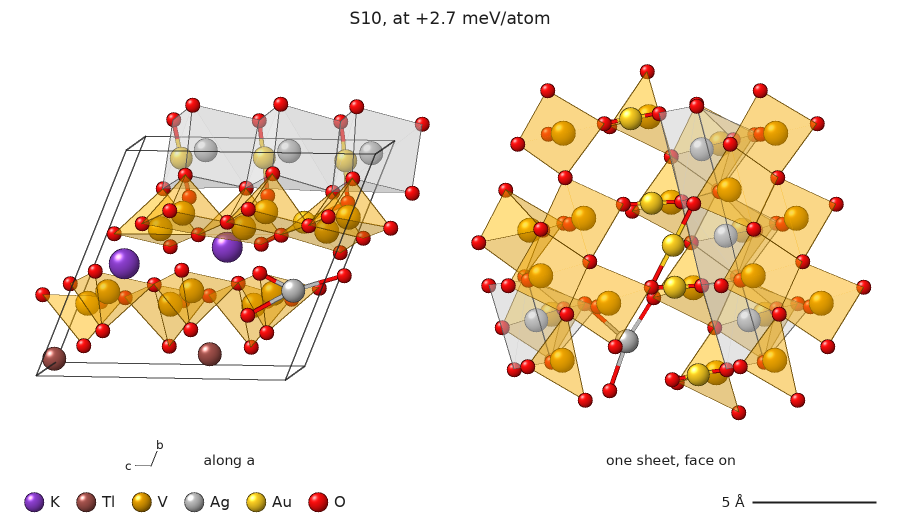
S10, at +2.7 meV/atom, seen along a (left) and as one sheet, face on (right), with its conventional cell outlined. Polyhedra are drawn round V and Ag where four to nine neighbours enclose it, and the bonds of K and Tl are left out.

S11, with 60 atoms in the cell that was calculated:
P1; a 8.600, b 9.871, c 10.737, α 110.7, β 104.6, γ 92.2
K 0.003 0.496 0.164
K 0.002 0.509 0.509
Tl 0.841 0.081 0.312
Tl 0.837 0.060 0.680
V 0.569 0.344 0.545
V 0.257 0.267 0.624
V 0.439 0.614 0.775
V 0.739 0.701 0.699
V 0.565 0.341 0.879
V 0.249 0.283 0.961
V 0.442 0.623 0.113
V 0.737 0.706 0.031
V 0.570 0.346 0.213
V 0.246 0.272 0.293
V 0.440 0.612 0.443
V 0.738 0.709 0.366
Ag 0.418 0.962 0.727
Ag 0.122 0.646 0.905
Ag 0.408 0.960 0.047
Ag 0.410 0.960 0.389
Au 0.907 0.379 0.771
Au 0.099 0.913 0.823
Au 0.104 0.908 0.158
Au 0.108 0.906 0.490
O 0.696 0.654 0.840
O 0.255 0.517 0.709
O 0.605 0.175 0.496
O 0.953 0.723 0.747
O 0.319 0.303 0.482
O 0.062 0.263 0.572
O 0.508 0.372 0.708
O 0.764 0.445 0.627
O 0.507 0.589 0.614
O 0.279 0.081 0.571
O 0.695 0.867 0.742
O 0.405 0.786 0.822
O 0.694 0.658 0.175
O 0.252 0.530 0.043
O 0.608 0.173 0.827
O 0.948 0.726 0.082
O 0.311 0.307 0.813
O 0.051 0.296 0.902
O 0.491 0.367 0.040
O 0.744 0.447 0.956
O 0.499 0.597 0.949
O 0.255 0.097 0.904
O 0.693 0.871 0.074
O 0.415 0.795 0.166
O 0.702 0.653 0.507
O 0.254 0.517 0.380
O 0.593 0.172 0.168
O 0.947 0.726 0.409
O 0.288 0.313 0.147
O 0.052 0.270 0.268
O 0.509 0.376 0.378
O 0.756 0.435 0.274
O 0.503 0.590 0.280
O 0.269 0.087 0.232
O 0.695 0.875 0.414
O 0.412 0.785 0.494
K has 9 O at 2.62–3.10 Å (uncounted ones from 3.16); Tl has 5 or 6 O at 2.59–3.12 Å; V has 4 or 5 O at 1.62–2.17 Å (uncounted ones from 2.25); Ag has 4 or 6 O at 2.29–2.65 Å; Au has 2 O at 1.98–2.05 Å.
Volume 13.61 Å³/atom. Energy +2.8 meV/atom.
By those neighbours, the K polyhedra share faces with one another and form isolated groups; the Tl polyhedra share edges with one another and form isolated groups; the V polyhedra share corners and edges with one another and form chains; the Ag polyhedra share edges with one another and form isolated groups and chains; no two Au share an anion. All the bonds between cations and anions together form a three-dimensional network.

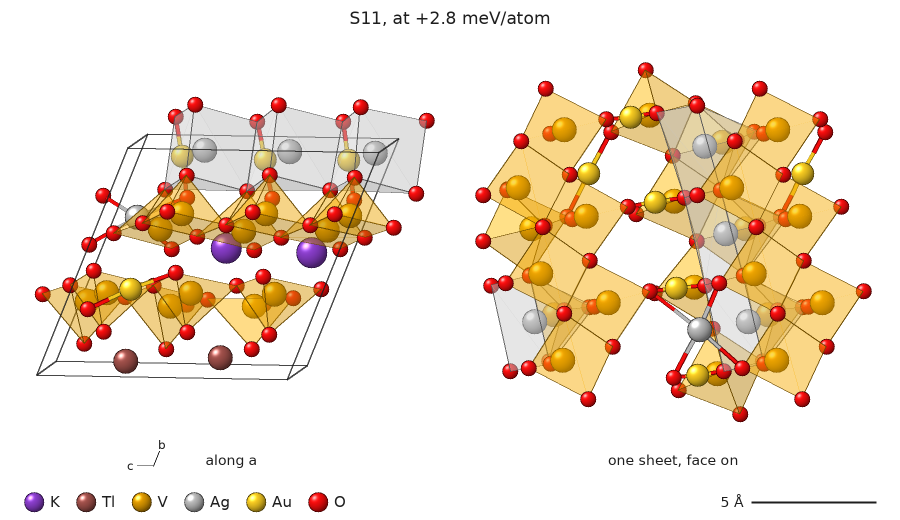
S11, at +2.8 meV/atom, seen along a (left) and as one sheet, face on (right), with its conventional cell outlined. Polyhedra are drawn round V and Ag where four to nine neighbours enclose it, and the bonds of K and Tl are left out.

S12, with 60 atoms in the cell that was calculated:
P1; a 8.616, b 9.898, c 10.731, α 111.1, β 104.6, γ 92.2
K 0.003 0.491 0.162
K 0.003 0.508 0.509
Tl 0.840 0.085 0.311
Tl 0.843 0.057 0.679
V 0.568 0.343 0.542
V 0.252 0.271 0.624
V 0.444 0.614 0.776
V 0.741 0.696 0.696
V 0.566 0.341 0.878
V 0.251 0.271 0.956
V 0.440 0.626 0.114
V 0.734 0.708 0.032
V 0.565 0.351 0.213
V 0.250 0.267 0.290
V 0.435 0.615 0.443
V 0.742 0.706 0.364
Ag 0.419 0.960 0.724
Ag 0.417 0.961 0.048
Ag 0.413 0.962 0.393
Ag 0.892 0.382 0.781
Au 0.108 0.634 0.902
Au 0.105 0.904 0.827
Au 0.103 0.908 0.166
Au 0.108 0.906 0.485
O 0.699 0.650 0.841
O 0.263 0.511 0.699
O 0.605 0.173 0.487
O 0.964 0.712 0.765
O 0.313 0.302 0.480
O 0.056 0.268 0.585
O 0.511 0.368 0.707
O 0.755 0.443 0.610
O 0.512 0.593 0.615
O 0.274 0.084 0.568
O 0.709 0.864 0.747
O 0.406 0.784 0.820
O 0.687 0.657 0.173
O 0.241 0.542 0.030
O 0.604 0.172 0.828
O 0.942 0.731 0.099
O 0.311 0.306 0.813
O 0.055 0.280 0.913
O 0.492 0.374 0.040
O 0.748 0.443 0.951
O 0.500 0.597 0.949
O 0.262 0.086 0.897
O 0.689 0.873 0.073
O 0.421 0.800 0.169
O 0.718 0.658 0.513
O 0.247 0.531 0.385
O 0.596 0.179 0.169
O 0.950 0.725 0.402
O 0.297 0.312 0.146
O 0.057 0.272 0.264
O 0.498 0.380 0.376
O 0.749 0.446 0.279
O 0.495 0.594 0.281
O 0.269 0.083 0.227
O 0.700 0.873 0.415
O 0.421 0.791 0.500
K has 8 or 9 O at 2.61–2.98 Å; Tl has 5 or 6 O at 2.59–3.09 Å; V has 4 or 5 O at 1.62–2.18 Å (uncounted ones from 2.21); Ag has 3 or 6 O at 2.20–2.69 Å (uncounted ones from 2.76); Au has 2 O at 1.98–2.06 Å.
Volume 13.63 Å³/atom. Energy +3.2 meV/atom.
By those neighbours, the K polyhedra share faces with one another and form isolated groups; the Tl polyhedra share edges with one another and form isolated groups; the V polyhedra share corners and edges with one another and form chains; the Ag polyhedra share edges with one another and form isolated groups and chains; the Au polyhedra share corners with one another and form isolated groups. All the bonds between cations and anions together form a three-dimensional network.

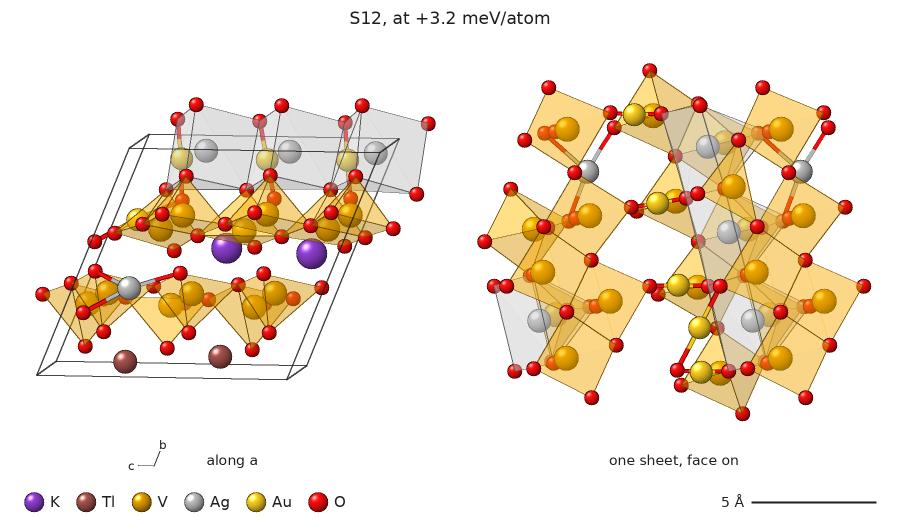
S12, at +3.2 meV/atom, seen along a (left) and as one sheet, face on (right), with its conventional cell outlined. Polyhedra are drawn round V and Ag where four to nine neighbours enclose it, and the bonds of K and Tl are left out.

S13, with 60 atoms in the cell that was calculated:
P1; a 8.377, b 10.129, c 10.716, α 113.8, β 101.7, γ 92.7
K 0.006 0.516 0.499
K 0.999 0.502 0.833
Tl 0.853 0.100 0.992
Tl 0.849 0.086 0.345
V 0.571 0.360 0.534
V 0.247 0.280 0.623
V 0.435 0.618 0.780
V 0.738 0.707 0.699
V 0.576 0.354 0.870
V 0.246 0.279 0.957
V 0.432 0.627 0.116
V 0.735 0.717 0.032
V 0.577 0.359 0.204
V 0.248 0.280 0.288
V 0.432 0.618 0.444
V 0.740 0.717 0.368
Ag 0.424 0.979 0.058
Ag 0.395 0.962 0.721
Ag 0.022 0.535 0.177
Ag 0.407 0.975 0.382
Au 0.677 0.041 0.626
Au 0.101 0.916 0.824
Au 0.100 0.915 0.149
Au 0.106 0.913 0.471
O 0.694 0.654 0.838
O 0.249 0.518 0.714
O 0.604 0.189 0.460
O 0.950 0.730 0.745
O 0.307 0.316 0.477
O 0.048 0.277 0.586
O 0.510 0.375 0.702
O 0.758 0.457 0.601
O 0.498 0.593 0.613
O 0.268 0.095 0.555
O 0.687 0.870 0.761
O 0.401 0.787 0.839
O 0.689 0.680 0.179
O 0.246 0.525 0.055
O 0.617 0.178 0.803
O 0.947 0.730 0.076
O 0.301 0.311 0.811
O 0.048 0.280 0.933
O 0.505 0.374 0.030
O 0.759 0.450 0.946
O 0.500 0.594 0.950
O 0.267 0.093 0.894
O 0.693 0.883 0.077
O 0.397 0.796 0.168
O 0.703 0.669 0.507
O 0.241 0.526 0.371
O 0.621 0.191 0.154
O 0.952 0.728 0.391
O 0.311 0.313 0.145
O 0.049 0.279 0.258
O 0.506 0.392 0.369
O 0.760 0.464 0.265
O 0.502 0.605 0.284
O 0.265 0.094 0.220
O 0.710 0.894 0.440
O 0.403 0.789 0.508
K has 9 O at 2.64–3.04 Å; Tl has 6 O at 2.65–3.06 Å; V has 4 or 5 O at 1.63–2.18 Å (uncounted ones from 2.20); Ag has 4 to 7 O at 2.26–2.90 Å (uncounted ones from 2.72); Au has 2 O at 1.98–2.03 Å.
Volume 13.44 Å³/atom. Energy +3.5 meV/atom.
By those neighbours, the K polyhedra share faces with one another and form isolated groups; the Tl polyhedra share faces with one another and form isolated groups; the V polyhedra share corners and edges with one another and form chains; the Ag polyhedra share edges with one another and form isolated groups; no two Au share an anion. All the bonds between cations and anions together form a three-dimensional network.

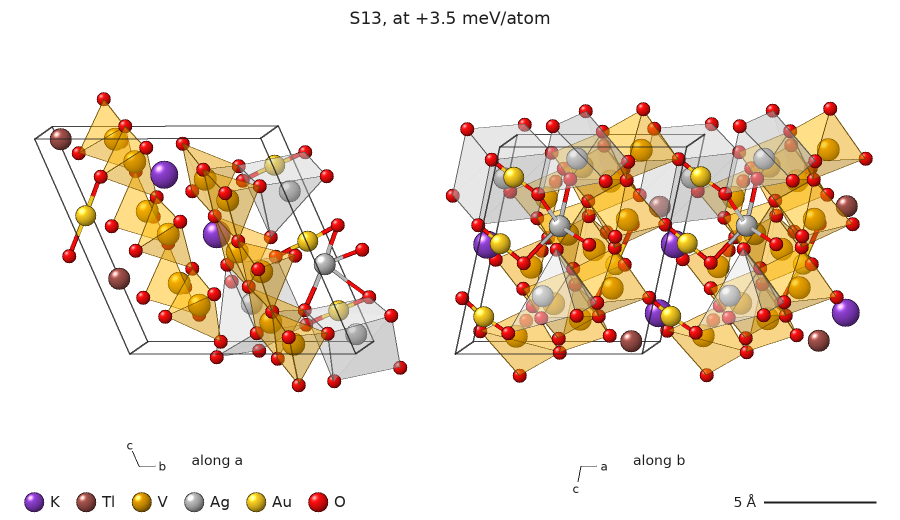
S13, at +3.5 meV/atom, seen along a (left) and along b (right), with its conventional cell outlined. Polyhedra are drawn round V and Ag where four to nine neighbours enclose it, and the bonds of K and Tl are left out.

S14, with 60 atoms in the cell that was calculated:
P1; a 8.346, b 10.146, c 10.711, α 113.8, β 101.1, γ 92.9
K 0.998 0.505 0.827
K 0.008 0.520 0.174
Tl 0.856 0.094 0.993
Tl 0.851 0.094 0.346
V 0.575 0.361 0.533
V 0.248 0.278 0.623
V 0.436 0.616 0.780
V 0.738 0.708 0.696
V 0.577 0.354 0.869
V 0.247 0.280 0.957
V 0.433 0.627 0.115
V 0.737 0.717 0.030
V 0.573 0.361 0.205
V 0.245 0.284 0.292
V 0.427 0.620 0.448
V 0.736 0.719 0.369
Ag 0.008 0.521 0.505
Ag 0.424 0.979 0.057
Ag 0.404 0.965 0.729
Ag 0.400 0.975 0.380
Au 0.675 0.042 0.623
Au 0.102 0.914 0.814
Au 0.100 0.919 0.145
Au 0.105 0.916 0.485
O 0.701 0.655 0.836
O 0.249 0.517 0.711
O 0.604 0.189 0.457
O 0.952 0.726 0.726
O 0.308 0.310 0.479
O 0.049 0.274 0.591
O 0.515 0.376 0.701
O 0.764 0.456 0.588
O 0.502 0.593 0.616
O 0.271 0.093 0.558
O 0.692 0.872 0.763
O 0.402 0.785 0.840
O 0.693 0.677 0.179
O 0.249 0.523 0.044
O 0.620 0.178 0.803
O 0.949 0.733 0.072
O 0.308 0.310 0.812
O 0.048 0.279 0.928
O 0.509 0.375 0.032
O 0.760 0.451 0.941
O 0.505 0.594 0.949
O 0.267 0.095 0.899
O 0.693 0.882 0.076
O 0.397 0.796 0.166
O 0.688 0.673 0.506
O 0.236 0.526 0.394
O 0.618 0.193 0.156
O 0.946 0.734 0.409
O 0.304 0.321 0.148
O 0.045 0.282 0.265
O 0.498 0.392 0.369
O 0.755 0.467 0.276
O 0.491 0.605 0.284
O 0.264 0.099 0.219
O 0.701 0.895 0.434
O 0.396 0.790 0.512
K has 9 O at 2.65–3.15 Å (uncounted ones from 3.24); Tl has 6 O at 2.62–3.05 Å; V has 4 or 5 O at 1.62–2.18 Å (uncounted ones from 2.20); Ag has 5 to 7 O at 2.27–2.82 Å (uncounted ones from 2.74); Au has 2 O at 1.99–2.03 Å.
Volume 13.43 Å³/atom. Energy +3.6 meV/atom.
By those neighbours, the K polyhedra share faces with one another and form isolated groups; the Tl polyhedra share faces with one another and form isolated groups; the V polyhedra share corners and edges with one another and form chains; the Ag polyhedra share edges with one another and form isolated groups; no two Au share an anion. All the bonds between cations and anions together form a three-dimensional network.

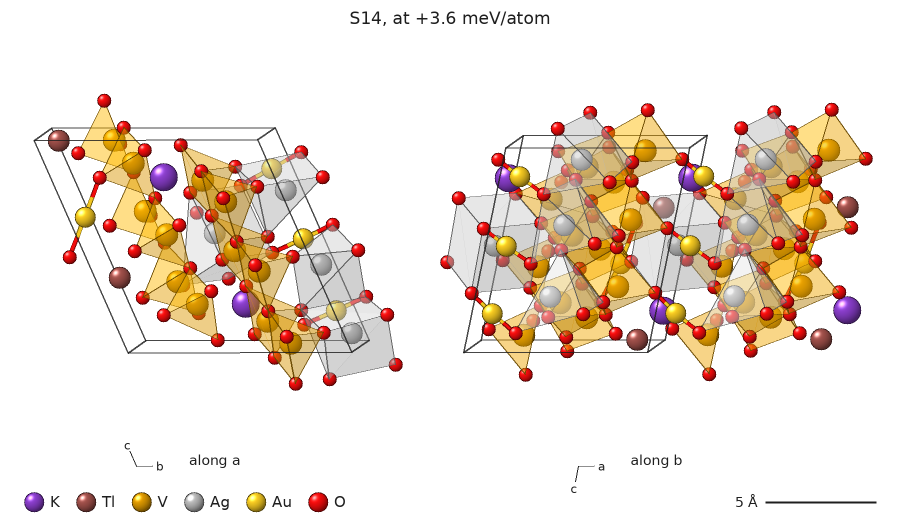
S14, at +3.6 meV/atom, seen along a (left) and along b (right), with its conventional cell outlined. Polyhedra are drawn round V and Ag, and the bonds of K and Tl are left out.

S44, with 60 atoms in the cell that was calculated:
P1; a 8.415, b 10.054, c 10.751, α 112.8, β 99.7, γ 94.1
K 0.024 0.518 0.844
K 0.009 0.496 0.488
Tl 0.870 0.055 0.014
Tl 0.851 0.097 0.658
V 0.591 0.355 0.546
V 0.263 0.276 0.632
V 0.448 0.627 0.782
V 0.753 0.713 0.690
V 0.574 0.358 0.870
V 0.264 0.288 0.971
V 0.453 0.624 0.120
V 0.748 0.715 0.027
V 0.580 0.344 0.201
V 0.269 0.268 0.302
V 0.456 0.614 0.448
V 0.753 0.708 0.356
Ag 0.435 0.970 0.715
Ag 0.390 0.963 0.031
Ag 0.134 0.641 0.239
Ag 0.600 0.015 0.290
Au 0.113 0.918 0.803
Au 0.918 0.373 0.102
Au 0.128 0.912 0.156
Au 0.118 0.912 0.488
O 0.712 0.677 0.840
O 0.261 0.538 0.717
O 0.633 0.188 0.503
O 0.964 0.730 0.722
O 0.329 0.308 0.486
O 0.068 0.282 0.604
O 0.508 0.387 0.708
O 0.772 0.458 0.615
O 0.519 0.596 0.616
O 0.277 0.095 0.581
O 0.712 0.879 0.735
O 0.426 0.802 0.833
O 0.704 0.663 0.167
O 0.262 0.528 0.066
O 0.615 0.189 0.811
O 0.959 0.736 0.067
O 0.310 0.327 0.826
O 0.061 0.291 0.964
O 0.507 0.378 0.036
O 0.755 0.462 0.928
O 0.505 0.608 0.952
O 0.271 0.103 0.893
O 0.706 0.883 0.089
O 0.421 0.793 0.185
O 0.712 0.655 0.496
O 0.273 0.505 0.381
O 0.608 0.173 0.136
O 0.967 0.723 0.390
O 0.328 0.304 0.154
O 0.072 0.250 0.276
O 0.540 0.369 0.371
O 0.776 0.440 0.242
O 0.523 0.589 0.282
O 0.305 0.084 0.237
O 0.717 0.875 0.415
O 0.412 0.779 0.500
K has 8 or 9 O at 2.63–3.05 Å; Tl has 5 or 6 O at 2.58–3.22 Å; V has 5 O at 1.61–2.19 Å (uncounted ones from 2.23); Ag has 4 to 6 O at 2.21–2.68 Å (uncounted ones from 2.71); Au has 2 O at 1.98–2.03 Å.
Volume 13.62 Å³/atom. Energy +6.2 meV/atom.
By those neighbours, the K polyhedra share faces with one another and form isolated groups; the Tl polyhedra share edges with one another and form isolated groups; the V polyhedra share corners and edges with one another and form chains; the Ag polyhedra share corners and edges with one another and form isolated groups; no two Au share an anion. All the bonds between cations and anions together form a three-dimensional network.

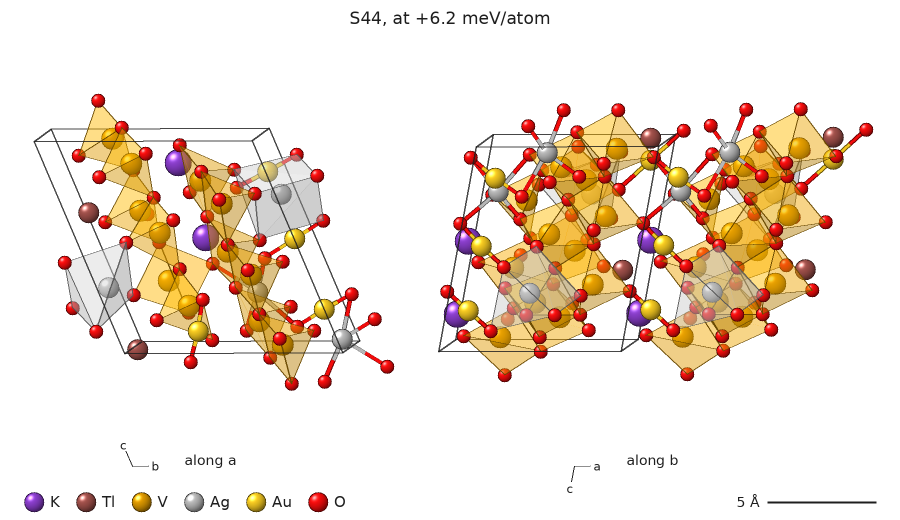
S44, at +6.2 meV/atom, seen along a (left) and along b (right), with its conventional cell outlined. Polyhedra are drawn round V and Ag where four to nine neighbours enclose it, and the bonds of K and Tl are left out.

S185, with 60 atoms in the cell that was calculated:
P1; a 8.592, b 10.214, c 10.368, α 113.0, β 101.5, γ 93.8
K 0.026 0.532 0.515
K 0.982 0.493 0.151
Tl 0.861 0.105 0.684
Tl 0.859 0.098 0.329
V 0.611 0.347 0.543
V 0.240 0.289 0.625
V 0.433 0.622 0.772
V 0.792 0.763 0.738
V 0.579 0.364 0.866
V 0.271 0.288 0.963
V 0.455 0.623 0.120
V 0.747 0.705 0.026
V 0.581 0.352 0.214
V 0.247 0.258 0.281
V 0.411 0.653 0.452
V 0.750 0.723 0.375
Ag 0.470 0.982 0.763
Ag 0.028 0.524 0.848
Ag 0.449 0.972 0.072
Ag 0.440 0.982 0.404
Au 0.137 0.929 0.837
Au 0.908 0.085 0.010
Au 0.116 0.901 0.147
Au 0.105 0.927 0.481
O 0.695 0.673 0.822
O 0.248 0.528 0.733
O 0.648 0.176 0.496
O 0.990 0.742 0.771
O 0.236 0.328 0.460
O 0.050 0.287 0.625
O 0.502 0.384 0.684
O 0.787 0.448 0.607
O 0.457 0.599 0.596
O 0.257 0.110 0.546
O 0.763 0.939 0.822
O 0.412 0.793 0.843
O 0.712 0.657 0.175
O 0.270 0.527 0.053
O 0.614 0.197 0.803
O 0.956 0.720 0.055
O 0.330 0.321 0.815
O 0.077 0.287 0.927
O 0.526 0.388 0.044
O 0.763 0.461 0.917
O 0.518 0.596 0.946
O 0.292 0.108 0.901
O 0.712 0.870 0.088
O 0.427 0.792 0.172
O 0.723 0.712 0.556
O 0.227 0.574 0.367
O 0.624 0.187 0.153
O 0.956 0.743 0.418
O 0.330 0.324 0.160
O 0.049 0.237 0.195
O 0.506 0.352 0.377
O 0.757 0.461 0.299
O 0.518 0.614 0.305
O 0.279 0.084 0.236
O 0.710 0.884 0.414
O 0.411 0.831 0.523
K has 8 or 9 O at 2.56–3.13 Å; Tl has 6 O at 2.66–2.97 Å; V has 4 or 5 O at 1.62–2.19 Å (uncounted ones from 2.20); Ag has 5 to 8 O at 2.28–2.88 Å (uncounted ones from 2.85); Au has 2 O at 1.98–2.03 Å.
Volume 13.50 Å³/atom. Energy +10.0 meV/atom.
By those neighbours, the K polyhedra share faces with one another and form isolated groups; the Tl polyhedra share faces with one another and form isolated groups; the V polyhedra share corners and edges with one another and form chains; the Ag polyhedra share corners and edges with one another and form isolated groups and chains; no two Au share an anion. All the bonds between cations and anions together form a three-dimensional network.

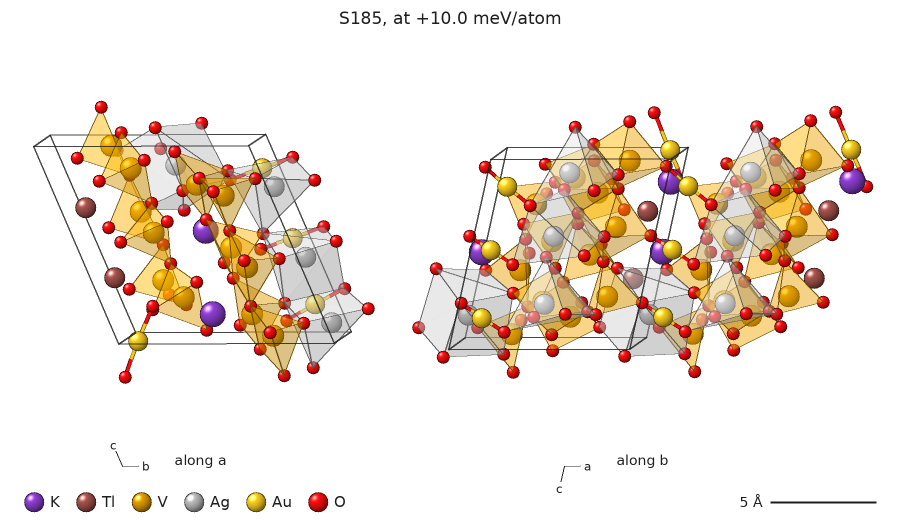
S185, at +10.0 meV/atom, seen along a (left) and along b (right), with its conventional cell outlined. Polyhedra are drawn round V and Ag, and the bonds of K and Tl are left out.

The lowest state's formation energy from the elements is -1.797 eV per atom. It lies at +49.9 meV/atom against the lowest mixture of the competing phases that were tried. At 0 K in this potential, KTlV6Ag2Au2O18 is unstable against decomposition into VAgO3, KV3O8, V3AgO8, Tl2O3 and Au. In this potential, at 100 and 200 K KTlV6Ag2Au2O18 is unstable, and would split into Au, KV3O8, Tl2O3, V4Ag2O11 and VAgO3; at 300 K it is unstable, and would split into Au, KV3O8, TlV2AgO6, VAgO3 and O2 gas; at 450, 600 and 750 K it is unstable, and would split into Au, KV2AgO6, KV3O8, TlV2AgO6, V4Ag2O11 and O2 gas; at 900 K it is unstable, and would split into Au, KV2AgO6, KV3O8, TlV2AgO6, V12Ag5O32 and O2 gas.
